# Raman spectrum: CsPoF3, polymorph S39

The nominal charges in CsPoF3 are Cs +1, Po +2 and F -1.

## The Raman tensors

A vibration scatters light if it changes the polarisability. The modes are from r²SCAN+rVV10. Each allowed mode was frozen in, by 0.03 Å for the atom that moves most and in both senses, and ε∞ was calculated for both in r²SCAN, in our DFT code, on a mesh of 4×3×2 k-points. That was only the starting mesh: at a gap of 0.65 eV our DFT code was left to choose the final one, which needn't settle ε∞ itself, and a finer start needn't end on a finer mesh. The slope of the polarisability is V/4π times that of ε∞, and was averaged over the symmetry. This took the place of third-order perturbation theory, which wasn't run for this cell.

Our DFT code returned these values of ε∞, as xx, yy, zz, yz, xz and xy, with the normal coordinate Q in Å √amu:

| cm⁻¹ | Symmetry | Q | At +Q | At −Q |
| --- | --- | --- | --- | --- |
| 23.8 | A | 0.7259 | 2.950286 3.832720 2.663548 -0.024556 -0.083152 -0.276967 | 2.945906 3.829690 2.662104 -0.024710 -0.081672 -0.277072 |
| 24.6 | A | 0.8127 | 2.946966 3.830379 2.663013 -0.024745 -0.082231 -0.277395 | 2.949263 3.832014 2.662619 -0.024492 -0.082572 -0.276658 |
| 26.5 | A | 0.8086 | 2.944045 3.828964 2.665211 -0.024449 -0.082825 -0.277913 | 2.952194 3.833533 2.660446 -0.024808 -0.081986 -0.276159 |
| 27.3 | A | 0.8505 | 2.947212 3.829627 2.663662 -0.024596 -0.082699 -0.277220 | 2.948999 3.832641 2.661999 -0.024688 -0.082150 -0.276794 |
| 28.5 | A | 0.7758 | 2.949044 3.830862 2.662683 -0.025394 -0.082280 -0.277311 | 2.947183 3.831560 2.662954 -0.023861 -0.082547 -0.276773 |
| 34.0 | A | 0.8036 | 2.949299 3.830379 2.661938 -0.023906 -0.082529 -0.277393 | 2.946611 3.831906 2.663714 -0.025340 -0.082273 -0.276726 |
| 35.5 | A | 1.0772 | 2.947312 3.831322 2.663010 -0.024379 -0.082432 -0.277084 | 2.948251 3.830865 2.662498 -0.024774 -0.082318 -0.277048 |
| 38.3 | A | 0.6521 | 2.947570 3.831499 2.664173 -0.024756 -0.082909 -0.277337 | 2.948603 3.830914 2.661451 -0.024505 -0.081902 -0.276711 |
| 39.0 | A | 0.6242 | 2.947842 3.831240 2.664020 -0.024876 -0.082820 -0.277114 | 2.948327 3.831253 2.661617 -0.024383 -0.081999 -0.276965 |
| 39.8 | A | 0.8242 | 2.948274 3.831386 2.662775 -0.024716 -0.082062 -0.277240 | 2.947996 3.831345 2.662865 -0.024510 -0.082739 -0.276991 |
| 40.1 | A | 0.8941 | 2.947514 3.831565 2.664267 -0.024599 -0.083316 -0.276880 | 2.948933 3.831413 2.661360 -0.024572 -0.081470 -0.277458 |
| 42.4 | A | 0.7203 | 2.947913 3.832241 2.664882 -0.025095 -0.082536 -0.277398 | 2.948195 3.830114 2.660764 -0.024173 -0.082271 -0.276686 |
| 44.9 | A | 0.9458 | 2.948520 3.829373 2.662437 -0.024351 -0.082651 -0.276924 | 2.947717 3.834228 2.663197 -0.024977 -0.082262 -0.277411 |
| 45.2 | A | 0.7187 | 2.948196 3.832104 2.662886 -0.024879 -0.082266 -0.276946 | 2.948001 3.830396 2.662754 -0.024381 -0.082566 -0.277125 |
| 47.7 | A | 0.7120 | 2.948034 3.831224 2.662799 -0.024618 -0.082310 -0.276969 | 2.948502 3.831205 2.662852 -0.024648 -0.082471 -0.276962 |
| 48.7 | A | 0.6177 | 2.947506 3.831355 2.663011 -0.024833 -0.082414 -0.276991 | 2.948658 3.830901 2.662588 -0.024420 -0.082406 -0.277032 |
| 49.6 | A | 1.0318 | 2.948969 3.831938 2.662342 -0.024650 -0.082279 -0.276523 | 2.947370 3.831107 2.663373 -0.024668 -0.082558 -0.277548 |
| 50.7 | A | 0.9588 | 2.947683 3.833337 2.662593 -0.025177 -0.082470 -0.276739 | 2.948371 3.829405 2.663043 -0.024058 -0.082393 -0.277438 |
| 53.1 | A | 0.6234 | 2.949604 3.832359 2.662549 -0.024635 -0.082519 -0.277074 | 2.946603 3.830101 2.663157 -0.024626 -0.082317 -0.276966 |
| 54.0 | A | 1.0095 | 2.948674 3.832101 2.662775 -0.024964 -0.082444 -0.277082 | 2.948118 3.832499 2.663001 -0.024254 -0.082484 -0.277614 |
| 56.4 | A | 0.5781 | 2.950456 3.831734 2.662362 -0.024390 -0.082459 -0.276285 | 2.945895 3.831179 2.663317 -0.024907 -0.082349 -0.277829 |
| 58.8 | A | 0.6987 | 2.945568 3.831068 2.663049 -0.024874 -0.082395 -0.277831 | 2.950899 3.831967 2.662743 -0.024452 -0.082386 -0.276321 |
| 61.7 | A | 0.6393 | 2.948723 3.830627 2.662562 -0.024488 -0.082595 -0.276886 | 2.947486 3.831821 2.663144 -0.024771 -0.082211 -0.277180 |
| 63.7 | A | 0.7580 | 2.948235 3.832122 2.662462 -0.024193 -0.082672 -0.277256 | 2.947834 3.830311 2.663209 -0.025060 -0.082157 -0.276858 |
| 66.0 | A | 0.9447 | 2.945141 3.826798 2.660168 -0.024531 -0.081734 -0.276611 | 2.951232 3.835775 2.665641 -0.024747 -0.083065 -0.277420 |
| 67.1 | A | 0.5145 | 2.948809 3.832533 2.662275 -0.024741 -0.082350 -0.277370 | 2.947374 3.829842 2.663324 -0.024509 -0.082456 -0.276675 |
| 68.2 | A | 0.7699 | 2.948913 3.833707 2.662373 -0.024895 -0.082679 -0.277497 | 2.947291 3.828652 2.663223 -0.024306 -0.082110 -0.276597 |
| 69.1 | A | 0.7879 | 2.953981 3.832291 2.661485 -0.024388 -0.083050 -0.275190 | 2.942780 3.830492 2.664179 -0.024803 -0.081752 -0.279004 |
| 70.8 | A | 0.9128 | 2.958391 3.836197 2.660743 -0.025062 -0.083651 -0.275433 | 2.938336 3.827064 2.664928 -0.024163 -0.081149 -0.278784 |
| 71.2 | A | 0.8693 | 2.939620 3.827477 2.665006 -0.023959 -0.081669 -0.278836 | 2.956752 3.835416 2.660658 -0.025259 -0.083180 -0.275339 |
| 72.8 | A | 0.4725 | 2.946674 3.830223 2.662943 -0.024469 -0.082193 -0.277303 | 2.949489 3.832126 2.662691 -0.024770 -0.082633 -0.276786 |
| 75.1 | A | 0.6026 | 2.947244 3.831089 2.662794 -0.024791 -0.082091 -0.277132 | 2.948999 3.831320 2.662853 -0.024473 -0.082723 -0.276919 |
| 76.7 | A | 0.8810 | 2.946455 3.830827 2.662315 -0.024680 -0.081950 -0.276709 | 2.949566 3.831466 2.663344 -0.024595 -0.082907 -0.277302 |
| 78.8 | A | 0.6265 | 2.949155 3.831991 2.662439 -0.024588 -0.082358 -0.277200 | 2.946931 3.830268 2.663144 -0.024698 -0.082489 -0.276870 |
| 81.1 | A | 0.5744 | 2.951341 3.832893 2.661621 -0.024711 -0.082321 -0.276409 | 2.944896 3.829500 2.664040 -0.024565 -0.082562 -0.277638 |
| 85.2 | A | 0.5153 | 2.947478 3.830328 2.662930 -0.024553 -0.082417 -0.277208 | 2.948655 3.831914 2.662709 -0.024688 -0.082425 -0.276777 |
| 85.8 | A | 0.5775 | 2.948972 3.831467 2.662716 -0.024558 -0.082493 -0.276907 | 2.947200 3.830830 2.662863 -0.024694 -0.082384 -0.277094 |
| 89.5 | A | 0.6705 | 2.948704 3.831808 2.661807 -0.024488 -0.081807 -0.276797 | 2.947438 3.830528 2.663739 -0.024720 -0.082987 -0.277219 |
| 91.1 | A | 0.2748 | 2.949090 3.831816 2.662429 -0.024518 -0.082278 -0.277011 | 2.947113 3.830478 2.663193 -0.024726 -0.082518 -0.277060 |
| 92.7 | A | 0.4802 | 2.947773 3.831700 2.663215 -0.024725 -0.082490 -0.276872 | 2.948491 3.830753 2.662414 -0.024532 -0.082319 -0.277166 |
| 94.1 | A | 0.6891 | 2.949783 3.832957 2.662396 -0.024809 -0.082087 -0.276934 | 2.946389 3.829435 2.663160 -0.024464 -0.082747 -0.277104 |
| 95.3 | A | 0.2549 | 2.948075 3.830905 2.662655 -0.024539 -0.082399 -0.277043 | 2.948062 3.831450 2.662955 -0.024689 -0.082376 -0.276987 |
| 96.9 | A | 0.4777 | 2.947785 3.831374 2.662840 -0.024044 -0.082296 -0.276678 | 2.948386 3.830908 2.662829 -0.025175 -0.082517 -0.277345 |
| 105.9 | A | 0.3521 | 2.948069 3.830632 2.662901 -0.024935 -0.082413 -0.277350 | 2.948221 3.831749 2.662788 -0.024288 -0.082377 -0.276712 |
| 106.8 | A | 0.3434 | 2.948847 3.831809 2.661875 -0.024435 -0.081955 -0.277088 | 2.947418 3.830644 2.663835 -0.024838 -0.082866 -0.276936 |
| 109.7 | A | 0.3198 | 2.946993 3.829059 2.662431 -0.024239 -0.081842 -0.277257 | 2.949318 3.833435 2.663307 -0.025082 -0.082989 -0.276800 |
| 111.6 | A | 0.3545 | 2.947666 3.829468 2.662566 -0.024024 -0.082156 -0.277554 | 2.948649 3.833078 2.663195 -0.025221 -0.082757 -0.276514 |
| 114.0 | A | 0.4382 | 2.948199 3.830916 2.662452 -0.024219 -0.082442 -0.277301 | 2.947950 3.831509 2.663138 -0.025044 -0.082370 -0.276730 |
| 116.3 | A | 0.2364 | 2.948177 3.831133 2.662690 -0.024369 -0.082664 -0.277424 | 2.947991 3.831217 2.662968 -0.024870 -0.082126 -0.276624 |
| 118.6 | A | 0.4503 | 2.948100 3.829752 2.662937 -0.024976 -0.082351 -0.276309 | 2.948044 3.832682 2.662661 -0.024238 -0.082430 -0.277734 |
| 119.2 | A | 0.2871 | 2.947209 3.831351 2.662548 -0.025271 -0.082354 -0.276385 | 2.949015 3.831092 2.663056 -0.024011 -0.082476 -0.277649 |
| 127.1 | A | 0.7977 | 2.968467 3.829193 2.662611 -0.004396 -0.088230 -0.304729 | 2.935894 3.859395 2.663397 -0.044915 -0.076681 -0.254909 |
| 129.8 | A | 0.4063 | 2.949047 3.830993 2.662472 -0.025091 -0.082315 -0.277663 | 2.947441 3.832332 2.663201 -0.024189 -0.082463 -0.276560 |
| 130.4 | A | 0.3818 | 2.948342 3.829982 2.663672 -0.022750 -0.083136 -0.279882 | 2.948113 3.833023 2.662086 -0.026577 -0.081653 -0.274255 |
| 130.5 | A | 0.5384 | 2.948472 3.833859 2.663337 -0.024656 -0.082991 -0.278503 | 2.948281 3.830646 2.662513 -0.024791 -0.081890 -0.275795 |
| 131.2 | A | 0.7649 | 2.950450 3.840428 2.664004 -0.026888 -0.082480 -0.278379 | 2.947922 3.827458 2.662066 -0.021964 -0.082673 -0.277275 |
| 135.0 | A | 0.4489 | 2.949074 3.831563 2.664275 -0.022900 -0.083106 -0.278928 | 2.947483 3.831416 2.661614 -0.026431 -0.081827 -0.275144 |
| 137.5 | A | 0.2573 | 2.947940 3.830098 2.662309 -0.023735 -0.082289 -0.277476 | 2.948263 3.832382 2.663343 -0.025499 -0.082526 -0.276614 |
| 139.1 | A | 0.3943 | 2.950439 3.830190 2.662779 -0.020600 -0.083739 -0.279842 | 2.945905 3.832651 2.662899 -0.028624 -0.081105 -0.274265 |
| 144.1 | A | 0.2367 | 2.947401 3.829715 2.662061 -0.024186 -0.081827 -0.276886 | 2.948867 3.832757 2.663610 -0.025084 -0.082971 -0.277141 |
| 146.0 | A | 0.2334 | 2.948338 3.830343 2.662381 -0.024030 -0.081349 -0.277220 | 2.947977 3.832138 2.663256 -0.025210 -0.083466 -0.276873 |
| 149.0 | A | 0.2216 | 2.948585 3.831911 2.662133 -0.025768 -0.081235 -0.275568 | 2.947675 3.830694 2.663545 -0.023544 -0.083600 -0.278458 |
| 150.5 | A | 0.2854 | 2.948151 3.831602 2.661952 -0.026626 -0.081058 -0.274667 | 2.948305 3.831138 2.663719 -0.022630 -0.083769 -0.279428 |
| 150.8 | A | 0.4340 | 2.941783 3.839611 2.668725 -0.026990 -0.085292 -0.280406 | 2.959833 3.829664 2.657126 -0.022296 -0.079463 -0.273907 |
| 151.8 | A | 0.2442 | 2.947930 3.831511 2.662371 -0.026192 -0.082028 -0.275638 | 2.948286 3.830833 2.663280 -0.023073 -0.082810 -0.278420 |
| 160.0 | A | 0.3222 | 2.948607 3.830437 2.662988 -0.023371 -0.082841 -0.278408 | 2.947697 3.832008 2.662704 -0.025874 -0.081980 -0.275590 |
| 160.7 | A | 0.2580 | 2.946062 3.830179 2.662103 -0.026284 -0.082032 -0.276103 | 2.950223 3.832318 2.663613 -0.022951 -0.082779 -0.277950 |
| 163.0 | A | 0.2679 | 2.946508 3.831747 2.663520 -0.027373 -0.081630 -0.275567 | 2.949793 3.830853 2.662173 -0.021874 -0.083168 -0.278468 |
| 167.6 | A | 0.1909 | 2.949265 3.832979 2.662742 -0.025670 -0.082096 -0.276581 | 2.946930 3.829383 2.662876 -0.023590 -0.082704 -0.277476 |
| 184.8 | A | 0.2854 | 2.949650 3.831073 2.661664 -0.023536 -0.082495 -0.277245 | 2.946660 3.831548 2.664064 -0.025742 -0.082350 -0.276791 |
| 186.5 | A | 0.3393 | 2.947741 3.831815 2.662609 -0.026436 -0.081854 -0.276103 | 2.948581 3.830653 2.663087 -0.022857 -0.082978 -0.277939 |
| 189.8 | A | 0.3545 | 2.947615 3.835986 2.662936 -0.025738 -0.082472 -0.277661 | 2.948638 3.826631 2.662772 -0.023481 -0.082388 -0.276415 |
| 191.9 | A | 0.3328 | 2.946542 3.831609 2.662534 -0.029009 -0.080847 -0.274015 | 2.949870 3.831065 2.663180 -0.020247 -0.084033 -0.280105 |
| 206.7 | A | 0.3849 | 2.950273 3.829059 2.661995 -0.024420 -0.082028 -0.275901 | 2.946376 3.833835 2.663961 -0.024897 -0.082938 -0.278190 |
| 208.6 | A | 0.3943 | 2.947661 3.832274 2.663034 -0.027080 -0.081895 -0.276217 | 2.948966 3.830612 2.662888 -0.022199 -0.083096 -0.277819 |
| 214.7 | A | 0.2720 | 2.947983 3.832710 2.662514 -0.024984 -0.082327 -0.276881 | 2.948152 3.829631 2.663132 -0.024285 -0.082464 -0.277165 |
| 215.1 | A | 0.2628 | 2.946456 3.828994 2.663298 -0.024869 -0.082293 -0.276222 | 2.949702 3.833379 2.662326 -0.024392 -0.082540 -0.277826 |
| 219.9 | A | 0.2833 | 2.946201 3.830009 2.663410 -0.025597 -0.082011 -0.276229 | 2.950088 3.832546 2.662318 -0.023675 -0.082844 -0.277821 |
| 220.3 | A | 0.3216 | 2.947916 3.829886 2.662861 -0.024544 -0.082395 -0.276494 | 2.948344 3.832581 2.662868 -0.024741 -0.082414 -0.277547 |
| 224.2 | A | 0.3039 | 2.946034 3.826389 2.663667 -0.023993 -0.082277 -0.277055 | 2.950308 3.836181 2.662146 -0.025268 -0.082546 -0.276999 |
| 225.3 | A | 0.3315 | 2.948537 3.829493 2.663249 -0.022076 -0.083131 -0.278544 | 2.947901 3.833142 2.662523 -0.027198 -0.081714 -0.275526 |
| 233.5 | A | 0.4019 | 2.949245 3.830261 2.662894 -0.021023 -0.083575 -0.278355 | 2.947127 3.832442 2.663206 -0.028279 -0.081346 -0.275711 |
| 236.4 | A | 0.3470 | 2.946248 3.832121 2.665117 -0.024270 -0.081744 -0.278052 | 2.950108 3.830516 2.660803 -0.025035 -0.083128 -0.276065 |
| 248.0 | A | 0.2908 | 2.946832 3.829455 2.663867 -0.025495 -0.082832 -0.276565 | 2.949561 3.833325 2.661905 -0.023765 -0.082034 -0.277573 |
| 249.6 | A | 0.4150 | 2.945607 3.832508 2.664727 -0.023853 -0.082676 -0.277851 | 2.950674 3.830295 2.660994 -0.025422 -0.082148 -0.276247 |
| 250.9 | A | 0.2872 | 2.946542 3.833142 2.663996 -0.024542 -0.082356 -0.277067 | 2.949627 3.829395 2.661713 -0.024700 -0.082476 -0.276973 |
| 254.1 | A | 0.2470 | 2.948609 3.829990 2.661515 -0.024847 -0.082690 -0.275161 | 2.947651 3.832455 2.664141 -0.024414 -0.082152 -0.278951 |
| 263.9 | A | 0.3345 | 2.947265 3.828301 2.663835 -0.024093 -0.083086 -0.277130 | 2.948979 3.834735 2.661717 -0.025104 -0.081598 -0.277063 |
| 266.6 | A | 0.3646 | 2.949799 3.830048 2.661665 -0.019664 -0.083792 -0.279589 | 2.946704 3.833269 2.663919 -0.029553 -0.080933 -0.274727 |
| 268.5 | A | 0.2637 | 2.947422 3.829946 2.661971 -0.025218 -0.082226 -0.276105 | 2.948831 3.832677 2.663760 -0.024028 -0.082583 -0.277932 |
| 269.7 | A | 0.2962 | 2.947953 3.831706 2.663467 -0.022580 -0.082993 -0.277098 | 2.948372 3.830941 2.662284 -0.026637 -0.081812 -0.277032 |
| 281.3 | A | 0.2994 | 2.948816 3.830980 2.662293 -0.025461 -0.082214 -0.277124 | 2.947370 3.831533 2.663435 -0.023760 -0.082616 -0.276934 |
| 283.2 | A | 0.2988 | 2.943612 3.829348 2.666229 -0.024502 -0.081723 -0.277810 | 2.952717 3.833123 2.659508 -0.024760 -0.083115 -0.276276 |
| 295.0 | A | 0.2581 | 2.947817 3.831118 2.662751 -0.024456 -0.082264 -0.275463 | 2.948360 3.831221 2.662776 -0.024849 -0.082569 -0.278607 |
| 295.4 | A | 0.2479 | 2.946710 3.832753 2.662913 -0.024599 -0.082670 -0.276844 | 2.949442 3.829623 2.662663 -0.024663 -0.082200 -0.277174 |
| 314.1 | A | 0.2653 | 2.948508 3.830821 2.662562 -0.022349 -0.083301 -0.277404 | 2.947675 3.831649 2.662977 -0.026868 -0.081506 -0.276662 |
| 317.8 | A | 0.2623 | 2.946855 3.831568 2.663631 -0.023720 -0.080925 -0.277791 | 2.949317 3.830927 2.661879 -0.025541 -0.083842 -0.276354 |
| 330.1 | A | 0.3110 | 2.948597 3.831096 2.662504 -0.023160 -0.082787 -0.277931 | 2.947360 3.831744 2.662732 -0.026042 -0.081799 -0.276290 |
| 340.3 | A | 0.3350 | 2.947219 3.833299 2.662372 -0.024176 -0.082867 -0.278289 | 2.949299 3.830218 2.663255 -0.025006 -0.081839 -0.276030 |
| 347.0 | A | 0.3764 | 2.949992 3.830121 2.662428 -0.023035 -0.082676 -0.278560 | 2.946228 3.832771 2.662948 -0.026196 -0.082097 -0.275674 |
| 351.2 | A | 0.3076 | 2.948723 3.830976 2.662484 -0.026600 -0.081486 -0.276565 | 2.947464 3.831922 2.663008 -0.022592 -0.083279 -0.277645 |
| 353.1 | A | 0.2648 | 2.950138 3.829487 2.660678 -0.024137 -0.082056 -0.275849 | 2.946115 3.832968 2.664836 -0.025099 -0.082809 -0.278178 |
| 363.3 | A | 0.1971 | 2.948186 3.828824 2.661674 -0.024351 -0.082204 -0.276307 | 2.948023 3.833614 2.664015 -0.024959 -0.082611 -0.277719 |
| 368.0 | A | 0.2459 | 2.947871 3.832891 2.664407 -0.023838 -0.083190 -0.278681 | 2.948334 3.829629 2.661202 -0.025405 -0.081666 -0.275465 |
| 370.8 | A | 0.2750 | 2.947692 3.831734 2.662516 -0.023650 -0.082994 -0.276731 | 2.948372 3.830662 2.663102 -0.025663 -0.081968 -0.277356 |
| 371.3 | A | 0.2858 | 2.946398 3.831003 2.664058 -0.024526 -0.082485 -0.277046 | 2.949906 3.831858 2.661497 -0.024737 -0.082373 -0.277137 |
| 382.9 | A | 0.2486 | 2.948111 3.833867 2.663552 -0.026490 -0.083389 -0.276980 | 2.948212 3.828868 2.662176 -0.022840 -0.081426 -0.277059 |
| 384.3 | A | 0.2332 | 2.948146 3.829169 2.662152 -0.024884 -0.080431 -0.275815 | 2.948217 3.833437 2.663529 -0.024316 -0.084436 -0.278281 |
| 414.0 | A | 0.2395 | 2.947809 3.833493 2.664008 -0.025454 -0.084625 -0.277689 | 2.948512 3.829234 2.661866 -0.023882 -0.080281 -0.276349 |
| 416.8 | A | 0.2443 | 2.948553 3.828635 2.662438 -0.024648 -0.081726 -0.275746 | 2.947773 3.833733 2.663390 -0.024570 -0.083095 -0.278371 |
| 422.5 | A | 0.2343 | 2.947422 3.835674 2.661949 -0.024922 -0.083653 -0.278652 | 2.948846 3.826925 2.663801 -0.024316 -0.081199 -0.275531 |
| 424.7 | A | 0.2071 | 2.948751 3.828913 2.662919 -0.024576 -0.082423 -0.276529 | 2.947473 3.833557 2.662718 -0.024697 -0.082431 -0.277556 |
| 431.6 | A | 0.2356 | 2.947486 3.825435 2.662076 -0.025505 -0.084978 -0.275310 | 2.948903 3.837194 2.663894 -0.023788 -0.079888 -0.278769 |
| 472.4 | A | 0.3070 | 2.939270 3.822396 2.654681 -0.024897 -0.082761 -0.276648 | 2.958386 3.842050 2.672339 -0.024911 -0.082447 -0.277175 |
| 473.4 | A | 0.2899 | 2.956037 3.840238 2.670282 -0.024265 -0.082730 -0.277316 | 2.941683 3.823610 2.656625 -0.024717 -0.082757 -0.277106 |
| 495.7 | A | 0.2493 | 2.953965 3.840781 2.667632 -0.024592 -0.082215 -0.278275 | 2.943097 3.822947 2.658674 -0.024873 -0.082685 -0.275730 |
| 497.0 | A | 0.2607 | 2.945148 3.825212 2.659890 -0.024560 -0.082458 -0.276633 | 2.952071 3.838407 2.666474 -0.024623 -0.082571 -0.277720 |

So the Raman tensors, in Å²/√amu, are as follows, with one for each partner of a degenerate mode.

| cm⁻¹ | Symmetry | xx | yy | zz | yz | xz | xy |
| --- | --- | --- | --- | --- | --- | --- | --- |
| 23.8 | A | 0.230 | 0.159 | 0.076 | 0.008 | -0.078 | 0.006 |
| 24.6 | A | -0.108 | -0.077 | 0.018 | -0.012 | 0.016 | -0.034 |
| 26.5 | A | -0.383 | -0.215 | 0.224 | 0.017 | -0.039 | -0.083 |
| 27.3 | A | -0.080 | -0.135 | 0.074 | 0.004 | -0.025 | -0.019 |
| 28.5 | A | 0.091 | -0.034 | -0.013 | -0.075 | 0.013 | -0.026 |
| 34.0 | A | 0.127 | -0.072 | -0.084 | 0.068 | -0.012 | -0.032 |
| 35.5 | A | -0.033 | 0.016 | 0.018 | 0.014 | -0.004 | -0.001 |
| 38.3 | A | -0.060 | 0.034 | 0.159 | -0.015 | -0.059 | -0.037 |
| 39.0 | A | -0.030 | -0.001 | 0.146 | -0.030 | -0.050 | -0.009 |
| 39.8 | A | 0.013 | 0.002 | -0.004 | -0.010 | 0.031 | -0.011 |
| 40.1 | A | -0.060 | 0.006 | 0.124 | -0.001 | -0.079 | 0.025 |
| 42.4 | A | -0.015 | 0.112 | 0.217 | -0.049 | -0.014 | -0.038 |
| 44.9 | A | 0.032 | -0.195 | -0.031 | 0.025 | -0.016 | 0.020 |
| 45.2 | A | 0.010 | 0.090 | 0.007 | -0.026 | 0.016 | 0.009 |
| 47.7 | A | -0.025 | 0.001 | -0.003 | 0.002 | 0.009 | 0.000 |
| 48.7 | A | -0.071 | 0.028 | 0.026 | -0.025 | 0.000 | 0.003 |
| 49.6 | A | 0.059 | 0.031 | -0.038 | 0.001 | 0.010 | 0.038 |
| 50.7 | A | -0.027 | 0.156 | -0.018 | -0.044 | -0.003 | 0.028 |
| 53.1 | A | 0.183 | 0.138 | -0.037 | -0.001 | -0.012 | -0.007 |
| 54.0 | A | 0.021 | -0.015 | -0.009 | -0.027 | 0.002 | 0.020 |
| 56.4 | A | 0.300 | 0.037 | -0.063 | 0.034 | -0.007 | 0.102 |
| 58.8 | A | -0.290 | -0.049 | 0.017 | -0.023 | 0.000 | -0.082 |
| 61.7 | A | 0.074 | -0.071 | -0.035 | 0.017 | -0.023 | 0.017 |
| 63.7 | A | 0.020 | 0.091 | -0.037 | 0.044 | -0.026 | -0.020 |
| 66.0 | A | -0.245 | -0.361 | -0.220 | 0.009 | 0.054 | 0.033 |
| 67.1 | A | 0.106 | 0.199 | -0.078 | -0.017 | 0.008 | -0.051 |
| 68.2 | A | 0.080 | 0.250 | -0.042 | -0.029 | -0.028 | -0.044 |
| 69.1 | A | 0.541 | 0.087 | -0.130 | 0.020 | -0.063 | 0.184 |
| 70.8 | A | 0.836 | 0.381 | -0.174 | -0.037 | -0.104 | 0.140 |
| 71.2 | A | -0.750 | -0.347 | 0.190 | 0.057 | 0.066 | -0.153 |
| 72.8 | A | -0.227 | -0.153 | 0.020 | 0.024 | 0.035 | -0.042 |
| 75.1 | A | -0.111 | -0.015 | -0.004 | -0.020 | 0.040 | -0.013 |
| 76.7 | A | -0.134 | -0.028 | -0.044 | -0.004 | 0.041 | 0.026 |
| 78.8 | A | 0.135 | 0.105 | -0.043 | 0.007 | 0.008 | -0.020 |
| 81.1 | A | 0.427 | 0.225 | -0.160 | -0.010 | 0.016 | 0.081 |
| 85.2 | A | -0.087 | -0.117 | 0.016 | 0.010 | 0.001 | -0.032 |
| 85.8 | A | 0.117 | 0.042 | -0.010 | 0.009 | -0.007 | 0.012 |
| 89.5 | A | 0.072 | 0.073 | -0.110 | 0.013 | 0.067 | 0.024 |
| 91.1 | A | 0.274 | 0.185 | -0.106 | 0.029 | 0.033 | 0.007 |
| 92.7 | A | -0.057 | 0.075 | 0.063 | -0.015 | -0.014 | 0.023 |
| 94.1 | A | 0.187 | 0.194 | -0.042 | -0.019 | 0.036 | 0.009 |
| 95.3 | A | 0.002 | -0.081 | -0.045 | 0.022 | -0.003 | -0.008 |
| 96.9 | A | -0.048 | 0.037 | 0.001 | 0.090 | 0.018 | 0.053 |
| 105.9 | A | -0.016 | -0.121 | 0.012 | -0.070 | -0.004 | -0.069 |
| 106.8 | A | 0.158 | 0.129 | -0.217 | 0.045 | 0.101 | -0.017 |
| 109.7 | A | -0.277 | -0.521 | -0.104 | 0.100 | 0.136 | -0.054 |
| 111.6 | A | -0.105 | -0.387 | -0.067 | 0.128 | 0.064 | -0.112 |
| 114.0 | A | 0.022 | -0.051 | -0.060 | 0.072 | -0.006 | -0.050 |
| 116.3 | A | 0.030 | -0.014 | -0.045 | 0.081 | -0.087 | -0.129 |
| 118.6 | A | 0.005 | -0.248 | 0.023 | -0.062 | 0.007 | 0.120 |
| 119.2 | A | -0.239 | 0.034 | -0.067 | -0.167 | 0.016 | 0.167 |
| 127.1 | A | 1.553 | -1.440 | -0.037 | 1.932 | -0.551 | -2.376 |
| 129.8 | A | 0.150 | -0.125 | -0.068 | -0.084 | 0.014 | -0.103 |
| 130.4 | A | 0.023 | -0.303 | 0.158 | 0.381 | -0.148 | -0.561 |
| 130.5 | A | 0.013 | 0.227 | 0.058 | 0.010 | -0.078 | -0.191 |
| 131.2 | A | 0.126 | 0.645 | 0.096 | -0.245 | 0.010 | -0.055 |
| 135.0 | A | 0.135 | 0.012 | 0.225 | 0.299 | -0.108 | -0.321 |
| 137.5 | A | -0.048 | -0.338 | -0.153 | 0.261 | 0.035 | -0.127 |
| 139.1 | A | 0.437 | -0.237 | -0.012 | 0.774 | -0.254 | -0.538 |
| 144.1 | A | -0.236 | -0.489 | -0.249 | 0.144 | 0.184 | 0.041 |
| 146.0 | A | 0.059 | -0.293 | -0.143 | 0.192 | 0.345 | -0.057 |
| 149.0 | A | 0.156 | 0.209 | -0.242 | -0.382 | 0.406 | 0.496 |
| 150.5 | A | -0.021 | 0.062 | -0.235 | -0.533 | 0.361 | 0.635 |
| 150.8 | A | -1.582 | 0.872 | 1.017 | -0.411 | -0.511 | -0.570 |
| 151.8 | A | -0.055 | 0.106 | -0.142 | -0.486 | 0.122 | 0.433 |
| 160.0 | A | 0.107 | -0.185 | 0.034 | 0.296 | -0.102 | -0.333 |
| 160.7 | A | -0.613 | -0.315 | -0.223 | -0.491 | 0.110 | 0.272 |
| 163.0 | A | -0.466 | 0.127 | 0.191 | -0.781 | 0.218 | 0.412 |
| 167.6 | A | 0.465 | 0.716 | -0.027 | -0.414 | 0.121 | 0.178 |
| 184.8 | A | 0.398 | -0.063 | -0.320 | 0.294 | -0.019 | -0.061 |
| 186.5 | A | -0.094 | 0.130 | -0.054 | -0.401 | 0.126 | 0.206 |
| 189.8 | A | -0.110 | 1.004 | 0.018 | -0.242 | -0.009 | -0.134 |
| 191.9 | A | -0.380 | 0.062 | -0.074 | -1.002 | 0.364 | 0.696 |
| 206.7 | A | 0.385 | -0.472 | -0.194 | 0.047 | 0.090 | 0.226 |
| 208.6 | A | -0.126 | 0.160 | 0.014 | -0.471 | 0.116 | 0.155 |
| 214.7 | A | -0.024 | 0.431 | -0.086 | -0.098 | 0.019 | 0.040 |
| 215.1 | A | -0.470 | -0.635 | 0.141 | -0.069 | 0.036 | 0.232 |
| 219.9 | A | -0.522 | -0.341 | 0.147 | -0.258 | 0.112 | 0.214 |
| 220.3 | A | -0.051 | -0.319 | -0.001 | 0.023 | 0.002 | 0.125 |
| 224.2 | A | -0.535 | -1.226 | 0.190 | 0.160 | 0.034 | -0.007 |
| 225.3 | A | 0.073 | -0.419 | 0.083 | 0.588 | -0.163 | -0.346 |
| 233.5 | A | 0.200 | -0.206 | -0.030 | 0.687 | -0.211 | -0.250 |
| 236.4 | A | -0.423 | 0.176 | 0.473 | 0.084 | 0.152 | -0.218 |
| 248.0 | A | -0.357 | -0.506 | 0.257 | -0.226 | -0.104 | 0.132 |
| 249.6 | A | -0.464 | 0.203 | 0.342 | 0.144 | -0.048 | -0.147 |
| 250.9 | A | -0.409 | 0.496 | 0.302 | 0.021 | 0.016 | -0.012 |
| 254.1 | A | 0.148 | -0.380 | -0.404 | -0.067 | -0.083 | 0.584 |
| 263.9 | A | -0.195 | -0.732 | 0.241 | 0.115 | -0.169 | -0.008 |
| 266.6 | A | 0.323 | -0.336 | -0.235 | 1.032 | -0.298 | -0.507 |
| 268.5 | A | -0.203 | -0.394 | -0.258 | -0.172 | 0.051 | 0.264 |
| 269.7 | A | -0.054 | 0.098 | 0.152 | 0.521 | -0.152 | -0.008 |
| 281.3 | A | 0.184 | -0.070 | -0.145 | -0.216 | 0.051 | -0.024 |
| 283.2 | A | -1.159 | -0.481 | 0.856 | 0.033 | 0.177 | -0.195 |
| 295.0 | A | -0.080 | -0.015 | -0.004 | 0.058 | 0.045 | 0.463 |
| 295.4 | A | -0.419 | 0.480 | 0.038 | 0.010 | -0.072 | 0.051 |
| 314.1 | A | 0.119 | -0.119 | -0.060 | 0.648 | -0.257 | -0.106 |
| 317.8 | A | -0.357 | 0.093 | 0.254 | 0.264 | 0.423 | -0.208 |
| 330.1 | A | 0.151 | -0.079 | -0.028 | 0.353 | -0.121 | -0.201 |
| 340.3 | A | -0.236 | 0.350 | -0.100 | 0.094 | -0.117 | -0.256 |
| 347.0 | A | 0.380 | -0.268 | -0.053 | 0.319 | -0.059 | -0.292 |
| 351.2 | A | 0.156 | -0.117 | -0.065 | -0.496 | 0.222 | 0.134 |
| 353.1 | A | 0.578 | -0.500 | -0.597 | 0.138 | 0.108 | 0.335 |
| 363.3 | A | 0.031 | -0.925 | -0.452 | 0.117 | 0.079 | 0.273 |
| 368.0 | A | -0.072 | 0.505 | 0.496 | 0.242 | -0.236 | -0.497 |
| 370.8 | A | -0.094 | 0.148 | -0.081 | 0.278 | -0.142 | 0.086 |
| 371.3 | A | -0.467 | -0.114 | 0.341 | 0.028 | -0.015 | 0.012 |
| 382.9 | A | -0.015 | 0.765 | 0.211 | -0.559 | -0.300 | 0.012 |
| 384.3 | A | -0.012 | -0.696 | -0.225 | -0.093 | 0.653 | 0.402 |
| 414.0 | A | -0.112 | 0.676 | 0.340 | -0.250 | -0.690 | -0.213 |
| 416.8 | A | 0.121 | -0.794 | -0.148 | -0.012 | 0.213 | 0.409 |
| 422.5 | A | -0.231 | 1.420 | -0.301 | -0.098 | -0.398 | -0.507 |
| 424.7 | A | 0.235 | -0.853 | 0.037 | 0.022 | 0.001 | 0.189 |
| 431.6 | A | -0.229 | -1.898 | -0.293 | -0.277 | -0.822 | 0.558 |
| 472.4 | A | -2.369 | -2.435 | -2.188 | 0.002 | -0.039 | 0.065 |
| 473.4 | A | 1.884 | 2.182 | 1.792 | 0.059 | 0.004 | -0.028 |
| 495.7 | A | 1.658 | 2.721 | 1.367 | 0.043 | 0.072 | -0.388 |
| 497.0 | A | -1.010 | -1.925 | -0.961 | 0.009 | 0.016 | 0.159 |

## The lines of a powder

A powder sees only a tensor's mean a and its anisotropy γ, summed in squares over any partners. The activity, here for each primitive cell, is 45a² + 7γ², and the depolarisation ratio is 3γ²/(45a² + 4γ²), which is 0.75 unless the mode keeps the whole symmetry. For the strongest line, at 127 cm⁻¹ (A), a² = 0.0006 and γ² = 35.7709 Å⁴/amu, so 45a² + 7γ² = 250.43. A line's area is the activity times (ν₀ − ν)⁴ (n + 1)/ν, where ν₀ is the laser's 18,797 cm⁻¹ and n is the mode's occupation, here 1.191 at 300 K. These modes include polar ones. Light that is sent straight back makes a wave along its own path, whose field mixes those modes and moves some of their scattering to other frequencies. So the waves were found for 300 directions, and each one's scattering was shared among the modes that it is made of, with a weight of 1/(1 + (Δ/15 cm⁻¹)⁴) for its distance Δ from each. That usually lowers a polar line's activity, and mixing can raise it. The depolarisation ratios are those of the plain tensors. For this line the activity that is seen becomes 251.49. As the share of the light that is sent straight back, this line's is 322 × 10⁻⁹ per cm and steradian.

| cm⁻¹ | Symmetry | a² | γ² | Activity (Å⁴/amu) | Activity seen | Depolarisation | Area (strongest = 100) | Kinetic energy and motion |
| --- | --- | --- | --- | --- | --- | --- | --- | --- |
| 23.8 | A | 0.0239 | 0.0361 | 1.33 | 1.35 | 0.09 | 12.3 | Cs 65%, Po 21% |
| 24.6 | A | 0.0030 | 0.0177 | 0.261 | 0.248 | 0.26 | 2.1 | Cs 61%, Po 31% |
| 26.5 | A | 0.0156 | 0.321 | 2.95 | 3.03 | 0.49 | 22.7 | Cs 46%, Po 38%, F 16% |
| 27.3 | A | 0.0022 | 0.0382 | 0.366 | 0.320 | 0.46 | 2.2 | Cs 51%, Po 41% |
| 28.5 | A | 0.0002 | 0.0331 | 0.241 | 0.224 | 0.70 | 1.5 | Cs 55%, Po 30%, F 16% |
| 34.0 | A | 0.0001 | 0.0596 | 0.421 | 0.419 | 0.74 | 1.9 | Cs 57%, Po 29% |
| 35.5 | A | 0 | 0.0032 | 0.0222 | 0.0234 | 0.75 | 0.1 | Cs 49%, Po 45% |
| 38.3 | A | 0.0020 | 0.0512 | 0.446 | 0.567 | 0.52 | 2.1 | Cs 78%, Po 16% |
| 39.0 | A | 0.0015 | 0.0372 | 0.328 | 0.198 | 0.52 | 0.7 | Cs 68%, Po 27% |
| 39.8 | A | 0 | 0.0038 | 0.0273 | 0.0385 | 0.72 | 0.1 | Cs 49%, Po 45% |
| 40.1 | A | 0.0005 | 0.0464 | 0.349 | 0.348 | 0.66 | 1.2 | Cs 51%, Po 43% |
| 42.4 | A | 0.0110 | 0.0526 | 0.864 | 0.864 | 0.22 | 2.6 | Cs 77%, Po 16% |
| 44.9 | A | 0.0042 | 0.0452 | 0.504 | 0.540 | 0.37 | 1.5 | Po 48%, Cs 48% |
| 45.2 | A | 0.0013 | 0.0098 | 0.127 | 0.0942 | 0.30 | 0.3 | Cs 66%, Po 29% |
| 47.7 | A | 0.0001 | 0.0008 | 0.0093 | 0.0094 | 0.36 | 0.0 | Cs 52%, Po 46% |
| 48.7 | A | 0 | 0.0116 | 0.0823 | 0.125 | 0.73 | 0.3 | Cs 69%, Po 20% |
| 49.6 | A | 0.0003 | 0.0121 | 0.0977 | 0.133 | 0.59 | 0.3 | Cs 52%, Po 40% |
| 50.7 | A | 0.0014 | 0.0402 | 0.343 | 0.301 | 0.54 | 0.6 | Cs 55%, Po 37% |
| 53.1 | A | 0.0089 | 0.0412 | 0.691 | 0.670 | 0.22 | 1.3 | Cs 40%, Po 37%, F 23% |
| 54.0 | A | 0 | 0.0045 | 0.0313 | 0.0351 | 0.75 | 0.1 | Po 72%, Cs 23% |
| 56.4 | A | 0.0083 | 0.140 | 1.36 | 1.34 | 0.45 | 2.4 | Po 53%, Cs 26%, F 21% |
| 58.8 | A | 0.0116 | 0.100 | 1.22 | 1.33 | 0.33 | 2.2 | Cs 44%, Po 35%, F 22% |
| 61.7 | A | 0.0001 | 0.0203 | 0.147 | 0.149 | 0.71 | 0.2 | Cs 65%, F 22% |
| 63.7 | A | 0.0006 | 0.0213 | 0.176 | 0.188 | 0.57 | 0.3 | Cs 63%, Po 24% |
| 66.0 | A | 0.0760 | 0.0290 | 3.62 | 3.62 | 0.02 | 4.7 | Po 56%, Cs 25%, F 19% |
| 67.1 | A | 0.0058 | 0.0684 | 0.738 | 1.01 | 0.39 | 1.3 | Cs 52%, F 29%, Po 19% |
| 68.2 | A | 0.0092 | 0.0752 | 0.941 | 1.19 | 0.32 | 1.5 | Cs 59%, Po 26% |
| 69.1 | A | 0.0275 | 0.466 | 4.50 | 3.96 | 0.45 | 4.7 | Cs 54%, Po 38% |
| 70.8 | A | 0.121 | 0.863 | 11.5 | 14.2 | 0.29 | 16.2 | Po 50%, Cs 43% |
| 71.2 | A | 0.0914 | 0.760 | 9.43 | 6.63 | 0.32 | 7.5 | Cs 59%, Po 33% |
| 72.8 | A | 0.0144 | 0.0589 | 1.06 | 1.09 | 0.20 | 1.2 | Cs 59%, F 27% |
| 75.1 | A | 0.0019 | 0.0169 | 0.202 | 0.394 | 0.34 | 0.4 | Cs 49%, Po 27%, F 24% |
| 76.7 | A | 0.0047 | 0.0170 | 0.332 | 0.367 | 0.18 | 0.4 | Cs 75% |
| 78.8 | A | 0.0043 | 0.0287 | 0.394 | 0.680 | 0.28 | 0.6 | Cs 57%, Po 23%, F 20% |
| 81.1 | A | 0.0268 | 0.288 | 3.22 | 2.69 | 0.37 | 2.4 | Cs 40%, Po 32%, F 29% |
| 85.2 | A | 0.0039 | 0.0180 | 0.302 | 0.262 | 0.22 | 0.2 | Cs 43%, F 37%, Po 19% |
| 85.8 | A | 0.0025 | 0.0130 | 0.202 | 0.251 | 0.24 | 0.2 | Cs 55%, F 29%, Po 16% |
| 89.5 | A | 0.0001 | 0.0487 | 0.347 | 0.538 | 0.73 | 0.4 | Cs 39%, Po 36%, F 26% |
| 91.1 | A | 0.0139 | 0.124 | 1.49 | 1.28 | 0.33 | 0.9 | F 49%, Cs 36%, Po 16% |
| 92.7 | A | 0.0007 | 0.0189 | 0.165 | 0.503 | 0.52 | 0.4 | Cs 40%, F 38%, Po 22% |
| 94.1 | A | 0.0128 | 0.0597 | 0.994 | 0.796 | 0.22 | 0.5 | Cs 44%, Po 30%, F 26% |
| 95.3 | A | 0.0017 | 0.0070 | 0.126 | 0.210 | 0.20 | 0.1 | F 76% |
| 96.9 | A | 0 | 0.0392 | 0.275 | 0.299 | 0.75 | 0.2 | F 54%, Cs 32% |
| 105.9 | A | 0.0017 | 0.0436 | 0.383 | 0.521 | 0.52 | 0.3 | F 87% |
| 106.8 | A | 0.0005 | 0.168 | 1.20 | 1.18 | 0.72 | 0.6 | F 86% |
| 109.7 | A | 0.0903 | 0.226 | 5.64 | 5.88 | 0.14 | 3.0 | F 82% |
| 111.6 | A | 0.0349 | 0.191 | 2.91 | 2.30 | 0.25 | 1.2 | F 82% |
| 114.0 | A | 0.0009 | 0.0289 | 0.242 | 0.295 | 0.56 | 0.1 | F 49%, Po 47% |
| 116.3 | A | 0.0001 | 0.0959 | 0.675 | 0.918 | 0.74 | 0.4 | F 93% |
| 118.6 | A | 0.0054 | 0.124 | 1.11 | 1.19 | 0.50 | 0.5 | F 60%, Po 31% |
| 119.2 | A | 0.0082 | 0.226 | 1.95 | 1.71 | 0.53 | 0.8 | F 64%, Po 27% |
| 127.1 | A | 0.0006 | 35.8 | 250 | 251 | 0.75 | 100.0 | Po 92% |
| 129.8 | A | 0.0002 | 0.118 | 0.832 | 1.14 | 0.74 | 0.4 | F 62%, Po 35% |
| 130.4 | A | 0.0017 | 1.61 | 11.4 | 10.4 | 0.74 | 4.0 | F 77%, Po 18% |
| 130.5 | A | 0.0099 | 0.166 | 1.61 | 1.76 | 0.45 | 0.7 | Po 61%, F 37% |
| 131.2 | A | 0.0835 | 0.475 | 7.08 | 7.20 | 0.25 | 2.7 | Po 78%, F 20% |
| 135.0 | A | 0.0154 | 0.647 | 5.22 | 5.29 | 0.59 | 1.9 | F 77%, Po 19% |
| 137.5 | A | 0.0322 | 0.321 | 3.70 | 6.06 | 0.35 | 2.1 | F 92% |
| 139.1 | A | 0.0039 | 3.21 | 22.7 | 19.6 | 0.74 | 6.7 | F 77%, Po 17% |
| 144.1 | A | 0.105 | 0.230 | 6.35 | 6.38 | 0.12 | 2.0 | F 91% |
| 146.0 | A | 0.0157 | 0.571 | 4.70 | 10.0 | 0.57 | 3.1 | F 87% |
| 149.0 | A | 0.0017 | 1.85 | 13.0 | 29.0 | 0.74 | 8.7 | F 88% |
| 150.5 | A | 0.0042 | 2.52 | 17.8 | 22.1 | 0.74 | 6.6 | F 86% |
| 150.8 | A | 0.0104 | 8.66 | 61.1 | 33.4 | 0.74 | 9.9 | Po 78%, F 21% |
| 151.8 | A | 0.0009 | 1.36 | 9.58 | 14.5 | 0.74 | 4.2 | F 87% |
| 160.0 | A | 0.0002 | 0.695 | 4.87 | 5.48 | 0.75 | 1.5 | F 88% |
| 160.7 | A | 0.147 | 1.11 | 14.4 | 9.15 | 0.30 | 2.4 | F 89% |
| 163.0 | A | 0.0024 | 2.88 | 20.2 | 20.8 | 0.74 | 5.4 | F 90% |
| 167.6 | A | 0.148 | 1.08 | 14.3 | 11.8 | 0.30 | 2.9 | F 93% |
| 184.8 | A | 0 | 0.669 | 4.68 | 5.46 | 0.75 | 1.1 | F 96% |
| 186.5 | A | 0 | 0.701 | 4.91 | 5.71 | 0.75 | 1.2 | F 92% |
| 189.8 | A | 0.0923 | 1.34 | 13.6 | 11.9 | 0.42 | 2.4 | F 90% |
| 191.9 | A | 0.0171 | 5.02 | 35.9 | 33.5 | 0.72 | 6.6 | F 95% |
| 206.7 | A | 0.0088 | 0.758 | 5.70 | 4.55 | 0.66 | 0.8 | F 89% |
| 208.6 | A | 0.0003 | 0.838 | 5.88 | 5.29 | 0.75 | 0.9 | F 90% |
| 214.7 | A | 0.0114 | 0.273 | 2.43 | 3.76 | 0.51 | 0.6 | F 97% |
| 215.1 | A | 0.103 | 0.680 | 9.40 | 8.76 | 0.28 | 1.4 | F 96% |
| 219.9 | A | 0.0569 | 0.733 | 7.69 | 6.56 | 0.40 | 1.0 | F 90% |
| 220.3 | A | 0.0152 | 0.136 | 1.64 | 5.73 | 0.33 | 0.9 | F 93% |
| 224.2 | A | 0.274 | 1.58 | 23.4 | 22.7 | 0.25 | 3.5 | F 96% |
| 225.3 | A | 0.0077 | 1.72 | 12.4 | 13.0 | 0.71 | 2.0 | F 94% |
| 233.5 | A | 0.0001 | 1.86 | 13.0 | 9.54 | 0.75 | 1.4 | F 93% |
| 236.4 | A | 0.0057 | 0.858 | 6.26 | 6.42 | 0.70 | 0.9 | F 97% |
| 248.0 | A | 0.0409 | 0.729 | 6.94 | 7.51 | 0.46 | 1.0 | F 98% |
| 249.6 | A | 0.0007 | 0.692 | 4.87 | 3.57 | 0.74 | 0.5 | F 98% |
| 250.9 | A | 0.0169 | 0.683 | 5.55 | 4.71 | 0.59 | 0.6 | F 96% |
| 254.1 | A | 0.0450 | 1.35 | 11.5 | 9.91 | 0.55 | 1.2 | F 96% |
| 263.9 | A | 0.0522 | 0.837 | 8.21 | 9.48 | 0.44 | 1.1 | F 95% |
| 266.6 | A | 0.0069 | 4.61 | 32.6 | 29.9 | 0.74 | 3.5 | F 95% |
| 268.5 | A | 0.0813 | 0.334 | 5.99 | 8.50 | 0.20 | 1.0 | F 96% |
| 269.7 | A | 0.0043 | 0.917 | 6.61 | 5.79 | 0.71 | 0.7 | F 96% |
| 281.3 | A | 0.0001 | 0.239 | 1.68 | 4.40 | 0.75 | 0.5 | F 98% |
| 283.2 | A | 0.0683 | 3.36 | 26.6 | 18.6 | 0.61 | 2.0 | F 97% |
| 295.0 | A | 0.0011 | 0.665 | 4.71 | 5.71 | 0.74 | 0.6 | F 93%; stretches Po–F |
| 295.4 | A | 0.0011 | 0.630 | 4.46 | 5.55 | 0.74 | 0.6 | F 93%; stretches Po–F |
| 314.1 | A | 0.0004 | 1.54 | 10.8 | 9.01 | 0.75 | 0.8 | F 87%; stretches Po–F |
| 317.8 | A | 0 | 1.18 | 8.24 | 7.80 | 0.75 | 0.7 | F 92%; stretches Po–F |
| 330.1 | A | 0.0002 | 0.581 | 4.08 | 6.07 | 0.75 | 0.5 | F 90%; stretches Po–F |
| 340.3 | A | 0 | 0.547 | 3.83 | 4.77 | 0.75 | 0.4 | F 91%; stretches Po–F |
| 347.0 | A | 0.0004 | 0.899 | 6.31 | 5.84 | 0.75 | 0.5 | F 87%; stretches Po–F |
| 351.2 | A | 0.0001 | 1.00 | 7.01 | 5.46 | 0.75 | 0.4 | F 89%; stretches Po–F |
| 353.1 | A | 0.0300 | 1.70 | 13.3 | 12.5 | 0.63 | 1.0 | F 89%; stretches Po–F |
| 363.3 | A | 0.201 | 0.968 | 15.8 | 14.3 | 0.22 | 1.0 | F 95%; stretches Po–F |
| 368.0 | A | 0.0958 | 1.41 | 14.2 | 13.7 | 0.43 | 1.0 | F 91%; stretches Po–F |
| 370.8 | A | 0.0001 | 0.371 | 2.60 | 4.72 | 0.75 | 0.3 | F 86%; stretches Po–F |
| 371.3 | A | 0.0064 | 0.495 | 3.75 | 3.62 | 0.65 | 0.3 | F 86%; stretches Po–F |
| 382.9 | A | 0.102 | 1.69 | 16.4 | 15.7 | 0.45 | 1.1 | F 99%; stretches Po–F |
| 384.3 | A | 0.0966 | 2.16 | 19.5 | 19.1 | 0.50 | 1.3 | F 99%; stretches Po–F |
| 414.0 | A | 0.0910 | 2.22 | 19.6 | 20.1 | 0.51 | 1.2 | F 98%; stretches Po–F |
| 416.8 | A | 0.0748 | 1.30 | 12.5 | 10.2 | 0.46 | 0.6 | F 97%; stretches Po–F |
| 422.5 | A | 0.0877 | 4.12 | 32.8 | 26.7 | 0.61 | 1.6 | F 93%; stretches Po–F |
| 424.7 | A | 0.0375 | 1.12 | 9.50 | 19.1 | 0.54 | 1.1 | F 95%; stretches Po–F |
| 431.6 | A | 0.651 | 5.88 | 70.4 | 59.3 | 0.33 | 3.4 | F 86%; stretches Po–F |
| 472.4 | A | 5.43 | 0.0665 | 245 | 273 | 0.00 | 13.8 | F 99%; stretches Po–F |
| 473.4 | A | 3.81 | 0.138 | 173 | 149 | 0.00 | 7.5 | F 99%; stretches Po–F |
| 495.7 | A | 3.67 | 2.00 | 179 | 130 | 0.03 | 6.1 | F 96%; stretches Po–F |
| 497.0 | A | 1.69 | 0.962 | 82.6 | 130 | 0.04 | 6.1 | F 96%; stretches Po–F |

The Raman tensors are static ones, which hold for a laser well below the crystal's electronic transitions. On its k-mesh, r²SCAN+rVV10 gives 0.65 eV for both the gap and the smallest direct gap. The r²SCAN run for the field gives a gap of 0.63 eV on its own mesh. The laser's 2.33 eV is above every gap calculated here, so the crystal is likely to absorb the light and scatter it resonantly.

These gaps are only a guide to where absorption starts, since semilocal functionals tend to make gaps too small, a k-mesh can miss the band edges, and excitons are left out. The modes' frequencies and symmetries don't depend on the laser, but the strengths are those of scattering far from resonance, and a spectrum measured with this laser may have different ones.

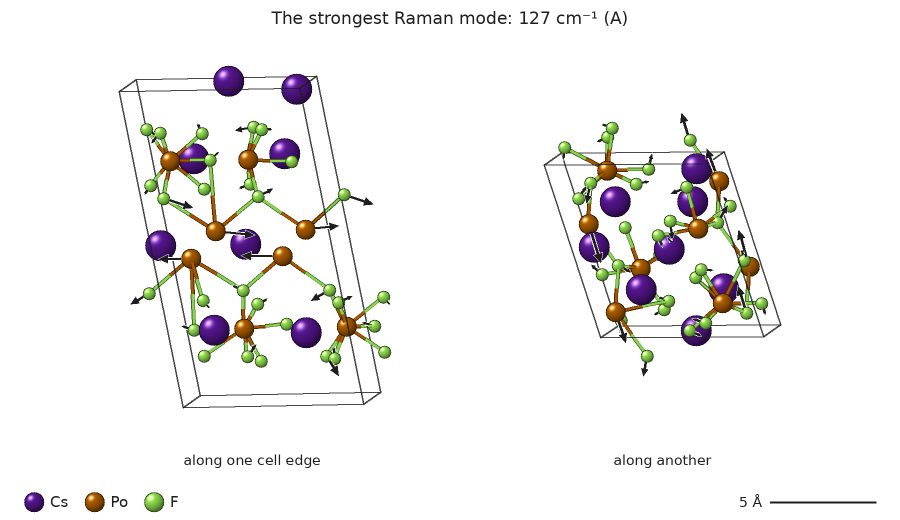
The strongest Raman mode of polymorph S39 of CsPoF3, at 127 cm⁻¹ (A). Its kinetic energy and motion: Po 92%. The arrows give the atoms' displacements, much enlarged and seen along two edges of the cell. Those under 15% of the largest are left out.

With each line a Lorentzian of 6 cm⁻¹, an assumed width, the spectrum's peaks are as follows, in % of the tallest.

| cm⁻¹ | Height |
| --- | --- |
| 26 | 33.9 |
| 39 | 8.3 |
| 58 | 7.6 |
| 70 | 30.7 |
| 91 | 4.0 |
| 111 | 8.2 |
| 127 | 100.0 |
| 150 | 30.1 |
| 162 | 11.3 |
| 192 | 9.1 |
| 208 | 2.8 |
| 216 | 3.7 |
| 224 | 6.4 |
| 234 | 2.8 |
| 250 | 2.6 |
| 267 | 5.3 |
| 283 | 2.7 |
| 295 | 1.4 |
| 315 | 1.3 |
| 330 | 0.8 |
| 340 | 0.7 |
| 352 | 1.6 |
| 364 | 1.6 |
| 368 | 1.7 |
| 384 | 2.3 |
| 415 | 2.0 |
| 424 | 3.0 |
| 432 | 3.8 |
| 473 | 19.9 |
| 496 | 11.5 |

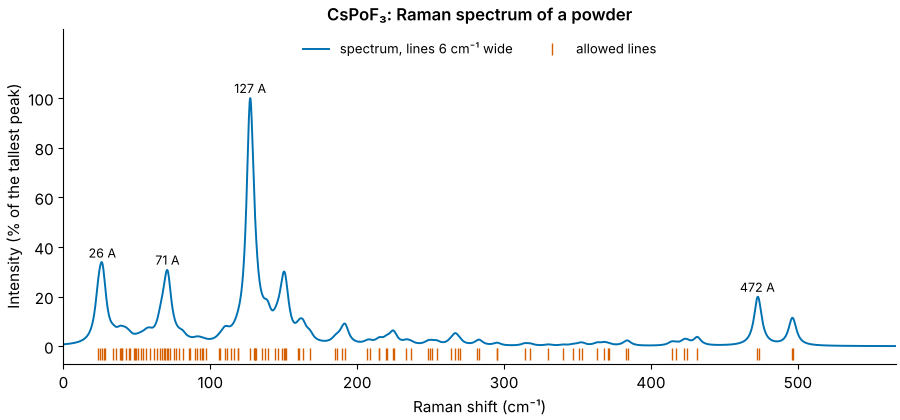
The Stokes Raman spectrum of a powder of polymorph S39 of CsPoF3, for a laser at 532 nm and 300 K, with resonance left out, with an assumed width of 6 cm⁻¹. The ticks mark every real line that symmetry allows.

## Error bars

Strong modes were repeated from a mesh of 5×5×3, which returned:

| cm⁻¹ | Symmetry | Q | At +Q | At −Q |
| --- | --- | --- | --- | --- |
| 127.1 | A | 0.7977 | 2.968914 3.829498 2.662807 -0.004369 -0.088254 -0.304847 | 2.936449 3.859652 2.663659 -0.044910 -0.076726 -0.254963 |
| 472.4 | A | 0.3070 | 2.939826 3.822825 2.654846 -0.024860 -0.082816 -0.276638 | 2.958912 3.842507 2.672552 -0.024926 -0.082473 -0.277283 |

Of its k-points, the first of these modes' main run printed:

```
solved inside a basis spanned on kpoints, on 6×6×4 k-points, taken by the longest dipole's decay: ε∞ is read to err by 4.3e-2, Z* by 1.6e-1 e
```

Of its k-points, its repeat printed:

```
solved inside a basis spanned on kpoints, on 6×6×4 k-points, taken by the longest dipole's decay: ε∞ is read to err by 4.1e-2, Z* by 1.6e-1 e
```

For the mode at 127 cm⁻¹ (A), the tensor above, which is averaged over the symmetry, has a summed square of 23.85 Å⁴/amu. Times (8πQ/V)², with V = 955.99 Å³, that is 0.01049 for the change in ε∞. The repeat gives 0.01049, which differs by 1%, rounded up. For the mode at 472 cm⁻¹ (A), the tensor above, which is averaged over the symmetry, has a summed square of 16.34 Å⁴/amu. Times (8πQ/V)², with V = 955.99 Å³, that is 0.001064 for the change in ε∞. The repeat gives 0.001066, which differs by 1%, rounded up. The areas are uncertain by about as much.

The error bars are numerical, and rounded up. They leave out the functional's own error, which is usually the larger, and all effects of temperature.

```
Our DFT code, r²SCAN, ε∞ of a frozen mode: 40 atoms (P1 at rest), 4×3×2 k-points, 500 eV, 3.4 min (median of 98 runs) on one NVIDIA GB200 GPU
Our DFT code, r²SCAN, ε∞ of a frozen mode, from a finer mesh: 40 atoms (P1 at rest), 5×5×3 k-points, 500 eV, 6.7 min (median of 4 runs) on one NVIDIA GB200 GPU
```

## Limits

The polarisability is the static one. Widths are assumed, and overtones and longitudinal lines are left out.
